# Permittivity and Born charges: CaAlSClO, polymorph S2

The nominal charges in CaAlSClO are Ca +2, Al +3, S -2, Cl -1 and O -2.

## The electrons' response

A steady field polarises the electrons while the nuclei stay where they are. Density-functional perturbation theory gives that response, local fields included, here in r²SCAN in our DFT code, starting from a mesh of 3×2×2 k-points. The cell is the one that was relaxed for the vibrations, in r²SCAN+rVV10, and the axes are its Cartesian ones. The gap in this run is 3.59 eV.

It printed the following, with the sites numbered from 0 in the order O1, O2, O3, O4, O5, O6, O7, O8, O9, O10, O11, O12, Al1, Al2, Al3, Al4, Al5, Al6, Al7, Al8, Al9, Al10, Al11, Al12, S1, S2, S3, S4, S5, S6, S7, S8, S9, S10, S11, S12, Cl1, Cl2, Cl3, Cl4, Cl5, Cl6, Cl7, Cl8, Cl9, Cl10, Cl11, Cl12, Ca1, Ca2, Ca3, Ca4, Ca5, Ca6, Ca7, Ca8, Ca9, Ca10, Ca11, Ca12.

```
  ε∞ (high-frequency dielectric tensor):
        3.252038    -0.019105     0.007785
       -0.019105     3.197853    -0.001854
        0.007785    -0.001854     3.130671
  Born effective charges Z* (e; rows j = field, columns β = displacement):
    site 0:
        -2.18722    0.08185    0.14743
         0.11237   -1.82091    0.50543
         0.11750    0.53276   -1.87077
    site 1:
        -2.07760    0.00779   -0.30574
         0.10865   -1.90726   -0.56445
        -0.20663   -0.52949   -1.91324
    site 2:
        -1.85097    0.06243    0.58334
         0.00671   -2.12025    0.07454
         0.55220    0.08767   -1.90439
    site 3:
        -1.92689    0.06222   -0.51479
         0.02558   -2.16647   -0.11435
        -0.47080   -0.05436   -1.89605
    site 4:
        -2.18975   -0.00352    0.16687
        -0.00886   -1.94082    0.59120
         0.18578    0.53272   -1.87077
    site 5:
        -2.14077   -0.07868   -0.19085
        -0.03687   -1.97790   -0.55289
        -0.12887   -0.55151   -1.74079
    site 6:
        -1.92338   -0.02398    0.58533
        -0.03731   -2.17345    0.08909
         0.55374    0.09796   -1.82440
    site 7:
        -1.95920   -0.02263   -0.53308
        -0.06205   -2.16394   -0.08000
        -0.53748   -0.04470   -1.88950
    site 8:
        -2.05276   -0.03171    0.26347
         0.09397   -1.94553    0.52606
         0.18917    0.50700   -1.92986
    site 9:
        -2.19047   -0.01076   -0.11338
         0.00158   -1.99323   -0.46730
        -0.06947   -0.47674   -1.88203
    site 10:
        -1.90743    0.07380    0.44241
        -0.01915   -2.20089    0.21866
         0.48181    0.12782   -1.91423
    site 11:
        -1.99292   -0.04070   -0.55301
        -0.14207   -2.14352   -0.22038
        -0.52847   -0.14723   -1.73088
    site 12:
         2.35248    0.00117   -0.16549
        -0.07847    2.62855    0.14813
        -0.15477    0.02129    2.81063
    site 13:
         2.55049   -0.03537   -0.07019
        -0.09107    2.33437    0.10439
        -0.11401   -0.00203    2.77394
    site 14:
         2.68958   -0.01994   -0.27279
         0.03966    2.56290   -0.11827
        -0.22147   -0.07512    2.91094
    site 15:
         2.40127    0.04561   -0.26691
         0.00432    2.66511   -0.10514
        -0.20556   -0.10979    2.91125
    site 16:
         2.34480    0.12681    0.06108
         0.18268    2.73208    0.15006
         0.12723    0.13458    2.57178
    site 17:
         2.62279   -0.10740    0.25249
        -0.02627    2.39651   -0.02393
         0.15131   -0.06264    2.82714
    site 18:
         2.56063   -0.01873    0.02806
        -0.03973    2.36888    0.20510
         0.01149    0.17543    2.74919
    site 19:
         2.58842   -0.01851    0.06544
        -0.03687    2.71687   -0.24277
         0.08444   -0.11672    2.75339
    site 20:
         2.39772   -0.02798    0.19089
        -0.01250    2.61552    0.11599
         0.07441    0.07719    2.82438
    site 21:
         2.81199    0.13390    0.12987
         0.13968    2.33115    0.03561
         0.17023    0.08996    2.57813
    site 22:
         2.58879   -0.04289    0.08544
        -0.00714    2.36977   -0.19918
         0.06853   -0.04929    2.74928
    site 23:
         2.34772    0.02511    0.14935
         0.02913    2.54930    0.07283
         0.09874    0.06110    2.72501
    site 24:
        -1.76660   -0.17632   -0.18682
        -0.17394   -1.69430   -0.17600
        -0.16436   -0.10527   -1.63291
    site 25:
        -1.81933   -0.16341   -0.08391
        -0.16415   -1.73209   -0.29149
        -0.06655   -0.20204   -1.63715
    site 26:
        -1.72203   -0.02920    0.13292
        -0.09101   -1.62208    0.14325
         0.02521    0.08375   -1.81294
    site 27:
        -1.80913   -0.00168    0.24265
        -0.04599   -1.65170   -0.03452
         0.13944   -0.03529   -1.79364
    site 28:
        -1.74129    0.04141   -0.19669
         0.05689   -1.55183   -0.19454
        -0.09768   -0.13946   -1.78704
    site 29:
        -1.55608    0.36139   -0.06282
         0.30325   -1.68702   -0.06309
        -0.01848   -0.12787   -1.64513
    site 30:
        -1.86257   -0.29594   -0.16468
        -0.27138   -1.80534    0.39243
        -0.12740    0.32048   -1.63614
    site 31:
        -1.76340    0.15015    0.18208
         0.15729   -1.63198   -0.06754
         0.18303   -0.08432   -1.66860
    site 32:
        -1.76278    0.34528   -0.08088
         0.33406   -1.51847   -0.02858
        -0.13165    0.03477   -1.62372
    site 33:
        -1.76179    0.02797   -0.11227
         0.03507   -1.55753   -0.26232
        -0.01159   -0.25152   -1.83092
    site 34:
        -1.75888    0.15329    0.09370
         0.13125   -1.56039    0.04815
         0.09308    0.02560   -1.65955
    site 35:
        -1.75548   -0.37210   -0.01498
        -0.33481   -1.71059    0.27171
        -0.05556    0.19927   -1.62189
    site 36:
        -1.30483    0.32222    0.24332
         0.33947   -0.82992   -0.26272
         0.35159   -0.38150   -1.58388
    site 37:
        -1.10493    0.04841    0.04335
         0.03570   -1.01337    0.26805
         0.11726    0.32549   -1.47825
    site 38:
        -1.30108    0.32499    0.24974
         0.33932   -0.83460   -0.25031
         0.35348   -0.36919   -1.58037
    site 39:
        -1.02634   -0.01935    0.12088
         0.01428   -1.35862    0.23143
         0.13659    0.28405   -1.35894
    site 40:
        -1.10839    0.03673    0.03776
         0.02419   -1.01303    0.26122
         0.11753    0.31299   -1.46932
    site 41:
        -1.02368   -0.02612    0.10858
         0.00538   -1.35102    0.22858
         0.12225    0.28280   -1.36315
    site 42:
        -1.34720    0.12171   -0.21378
         0.11045   -0.89646   -0.11138
        -0.31118   -0.11978   -1.49666
    site 43:
        -1.23950    0.01632    0.07946
         0.05073   -1.42874    0.05496
         0.05742    0.07689   -0.94115
    site 44:
        -1.23122    0.02002    0.06779
         0.05649   -1.43083    0.05647
         0.05513    0.07500   -0.94035
    site 45:
        -1.34858    0.12453   -0.21326
         0.11441   -0.88599   -0.12028
        -0.30549   -0.12039   -1.50127
    site 46:
        -1.29201   -0.15427   -0.28079
        -0.13726   -1.09836   -0.17704
        -0.37052   -0.21387   -1.40593
    site 47:
        -1.29644   -0.15511   -0.27995
        -0.14543   -1.08952   -0.17910
        -0.37421   -0.22260   -1.41439
    site 48:
         2.81535    0.02588   -0.04522
         0.11769    2.03321    0.02198
        -0.12710   -0.12252    2.16092
    site 49:
         2.43392   -0.07694   -0.06484
        -0.09271    2.36684   -0.16470
         0.03205   -0.08896    1.79688
    site 50:
         2.11722   -0.09955    0.07490
        -0.11598    2.13806    0.03543
         0.05627    0.04048    3.18954
    site 51:
         2.10281   -0.09713    0.07848
        -0.11087    2.14349    0.03720
         0.06282    0.05222    3.19689
    site 52:
         2.48702   -0.15760    0.12675
        -0.09117    2.17272   -0.06035
         0.07361   -0.01893    1.80771
    site 53:
         2.34482   -0.07934   -0.01578
        -0.12514    2.50236    0.17846
        -0.01408    0.10311    2.00707
    site 54:
         2.73683   -0.03846   -0.03448
        -0.12767    2.39320    0.05745
         0.00785    0.13351    2.06505
    site 55:
         2.83835    0.01989   -0.01582
         0.09260    2.03582    0.02268
        -0.10990   -0.09423    2.13834
    site 56:
         2.33911   -0.06351   -0.02589
        -0.10678    2.49615    0.18719
        -0.04662    0.12333    2.01690
    site 57:
         2.41224   -0.14131    0.09575
        -0.07328    2.18178   -0.02300
         0.06729   -0.02954    1.80713
    site 58:
         2.48104   -0.07357   -0.05472
        -0.11599    2.36614   -0.18094
         0.02809   -0.08193    1.80547
    site 59:
         2.73754   -0.05717    0.00421
        -0.14093    2.40717    0.00285
         0.02330    0.10958    2.07322
  Z* charge neutrality: 1.087e-1 e pre-enforcement
  solved inside a basis spanned on kpoints, on 6×4×2 k-points, taken by the longest dipole's decay: ε∞ is read to err by 2.3e-2, Z* by 7.4e-2 e
```

From the change between its meshes, our DFT code puts the error of ε∞ at 0.023 and that of the charges at 0.074 e.

The principal values of the electronic permittivity ε∞ are 3.130, 3.192 and 3.259, with a mean of 3.194. Their square roots, 1.769, 1.787 and 1.805, are the refractive indices well below the gap and above the vibrations.

## Born charges

A Born charge Z*(αβ) is the dipole along α that appears for each Å that the atom moves along β, which is also the force along β in a field along α. The charges have to sum to zero over the cell. Our DFT code's raw ones missed that by 0.11 e, which it took off itself. The printed tensors come to the following in e, for one atom of each site:

| Site | Atoms | Mean | Principal values of the symmetric part |
| --- | --- | --- | --- |
| O1 | 1 | -1.960 | -2.37 -2.21 -1.30 |
| O2 | 1 | -1.966 | -2.51 -2.09 -1.30 |
| O3 | 1 | -1.959 | -2.45 -2.12 -1.30 |
| O4 | 1 | -1.996 | -2.41 -2.17 -1.41 |
| O5 | 1 | -2.000 | -2.52 -2.16 -1.32 |
| O6 | 1 | -1.953 | -2.49 -2.09 -1.29 |
| O7 | 1 | -1.974 | -2.47 -2.15 -1.30 |
| O8 | 1 | -2.004 | -2.48 -2.15 -1.39 |
| O9 | 1 | -1.976 | -2.50 -2.06 -1.37 |
| O10 | 1 | -2.022 | -2.43 -2.18 -1.46 |
| O11 | 1 | -2.008 | -2.43 -2.17 -1.42 |
| O12 | 1 | -1.956 | -2.51 -2.06 -1.30 |
| Al1 | 1 | 2.597 | 2.30 2.60 2.89 |
| Al2 | 1 | 2.553 | 2.32 2.53 2.82 |
| Al3 | 1 | 2.721 | 2.49 2.58 3.09 |
| Al4 | 1 | 2.659 | 2.31 2.63 3.04 |
| Al5 | 1 | 2.550 | 2.28 2.49 2.88 |
| Al6 | 1 | 2.615 | 2.38 2.51 2.96 |
| Al7 | 1 | 2.560 | 2.29 2.56 2.83 |
| Al8 | 1 | 2.686 | 2.53 2.59 2.93 |
| Al9 | 1 | 2.613 | 2.35 2.60 2.89 |
| Al10 | 1 | 2.574 | 2.29 2.50 2.92 |
| Al11 | 1 | 2.569 | 2.33 2.56 2.82 |
| Al12 | 1 | 2.541 | 2.31 2.53 2.78 |
| S1 | 1 | -1.698 | -2.04 -1.55 -1.51 |
| S2 | 1 | -1.730 | -2.06 -1.70 -1.43 |
| S3 | 1 | -1.719 | -1.91 -1.68 -1.57 |
| S4 | 1 | -1.751 | -1.99 -1.68 -1.58 |
| S5 | 1 | -1.693 | -1.94 -1.72 -1.42 |
| S6 | 1 | -1.629 | -1.97 -1.66 -1.26 |
| S7 | 1 | -1.768 | -2.17 -1.91 -1.22 |
| S8 | 1 | -1.688 | -1.99 -1.57 -1.51 |
| S9 | 1 | -1.635 | -2.02 -1.61 -1.27 |
| S10 | 1 | -1.717 | -1.99 -1.77 -1.39 |
| S11 | 1 | -1.660 | -1.86 -1.67 -1.46 |
| S12 | 1 | -1.696 | -2.13 -1.70 -1.26 |
| Cl1 | 1 | -1.240 | -1.95 -1.13 -0.63 |
| Cl2 | 1 | -1.199 | -1.63 -1.12 -0.85 |
| Cl3 | 1 | -1.239 | -1.95 -1.13 -0.64 |
| Cl4 | 1 | -1.248 | -1.63 -1.16 -0.96 |
| Cl5 | 1 | -1.197 | -1.61 -1.12 -0.86 |
| Cl6 | 1 | -1.246 | -1.63 -1.14 -0.97 |
| Cl7 | 1 | -1.247 | -1.70 -1.23 -0.82 |
| Cl8 | 1 | -1.203 | -1.44 -1.25 -0.92 |
| Cl9 | 1 | -1.201 | -1.44 -1.24 -0.92 |
| Cl10 | 1 | -1.245 | -1.70 -1.23 -0.80 |
| Cl11 | 1 | -1.265 | -1.77 -1.03 -1.00 |
| Cl12 | 1 | -1.267 | -1.78 -1.03 -0.99 |
| Ca1 | 1 | 2.336 | 2.01 2.16 2.83 |
| Ca2 | 1 | 2.199 | 1.77 2.33 2.50 |
| Ca3 | 1 | 2.482 | 2.01 2.24 3.19 |
| Ca4 | 1 | 2.481 | 2.01 2.23 3.20 |
| Ca5 | 1 | 2.156 | 1.79 2.13 2.55 |
| Ca6 | 1 | 2.285 | 1.97 2.30 2.58 |
| Ca7 | 1 | 2.398 | 2.04 2.40 2.76 |
| Ca8 | 1 | 2.338 | 2.02 2.14 2.85 |
| Ca9 | 1 | 2.284 | 1.97 2.30 2.58 |
| Ca10 | 1 | 2.134 | 1.80 2.14 2.47 |
| Ca11 | 1 | 2.218 | 1.77 2.34 2.54 |
| Ca12 | 1 | 2.406 | 2.06 2.39 2.76 |

The mean Born charges are -1.98 on O (nominally -2), +2.60 on Al (nominally +3), -1.70 on S (nominally -2), -1.23 on Cl (nominally -1) and +2.31 on Ca (nominally +2). A Born charge differs from the ion's own charge because electrons shift along the bonds as their lengths change. The nominal charges are only those assumed for the formula, and needn't be the ions' own.

## The lattice's part

In a slow field the ions move too, along the modes that were calculated for the vibrations at Γ. A mode with the mass-weighted eigenvector e has the dipole p(α) = Σ Z*(αβ) e(β)/√m, summed over the atoms, and adds 4π(e²/4πε₀) p(α) p(β)/(V ω²) to the permittivity, where e²/4πε₀ = 14.400 eV Å.

For the mode that adds most, at 233 cm⁻¹ (A), |p|² is 0.60525 e²/amu, ω² is 0.20037 eV/Å²/amu and V is 1258.97 Å³. So it adds 4π × 14.400 × 0.60525/(1258.97 × 0.20037) = 0.434 to the trace, or 0.145 to the mean. All the real modes that carry a dipole follow.

| cm⁻¹ | Symmetry | Dipole p (e/√amu) | Δε xx | yy | zz | yz | xz | xy | Mean |
| --- | --- | --- | --- | --- | --- | --- | --- | --- | --- |
| 40.4 | A | 0.0998 0.0404 0.0368 | 0.238 | 0.039 | 0.032 | 0.036 | 0.088 | 0.096 | 0.103 |
| 40.9 | A | -0.0514 -0.0005 -0.0447 | 0.062 | 0.000 | 0.047 | 0.001 | 0.054 | 0.001 | 0.036 |
| 48.4 | A | -0.0008 0.0022 0.0534 | 0.000 | 0.000 | 0.047 | 0.002 | -0.001 | 0.000 | 0.016 |
| 50.6 | A | 0.0157 0.0077 0.0168 | 0.004 | 0.001 | 0.004 | 0.002 | 0.004 | 0.002 | 0.003 |
| 53.5 | A | -0.0022 0.0107 0.0146 | 0.000 | 0.002 | 0.003 | 0.002 | 0.000 | 0.000 | 0.002 |
| 59.3 | A | -0.1293 0.1045 -0.0653 | 0.186 | 0.121 | 0.047 | -0.076 | 0.094 | -0.150 | 0.118 |
| 61.9 | A | 0.0458 0.0073 -0.0942 | 0.021 | 0.001 | 0.090 | -0.007 | -0.044 | 0.003 | 0.037 |
| 64.7 | A | 0.0809 -0.0308 0.0185 | 0.061 | 0.009 | 0.003 | -0.005 | 0.014 | -0.023 | 0.024 |
| 71.2 | A | 0.0419 0.0023 -0.0125 | 0.014 | 0.000 | 0.001 | 0.000 | -0.004 | 0.001 | 0.005 |
| 73.0 | A | 0.0613 0.0787 0.0978 | 0.028 | 0.045 | 0.070 | 0.056 | 0.044 | 0.035 | 0.048 |
| 75.1 | A | -0.0652 -0.0995 0.0899 | 0.029 | 0.069 | 0.056 | -0.062 | -0.041 | 0.045 | 0.051 |
| 76.4 | A | -0.1602 -0.0338 -0.0156 | 0.172 | 0.008 | 0.002 | 0.004 | 0.017 | 0.036 | 0.060 |
| 78.9 | A | 0.0135 0.0186 -0.0082 | 0.001 | 0.002 | 0.000 | -0.001 | -0.001 | 0.002 | 0.001 |
| 79.9 | A | 0.0273 -0.1388 0.1475 | 0.005 | 0.118 | 0.133 | -0.125 | 0.025 | -0.023 | 0.085 |
| 82.2 | A | 0.0010 -0.1043 0.0926 | 0.000 | 0.063 | 0.050 | -0.056 | 0.001 | -0.001 | 0.038 |
| 82.7 | A | 0.0236 0.1672 -0.0790 | 0.003 | 0.160 | 0.036 | -0.076 | -0.011 | 0.023 | 0.066 |
| 87.1 | A | -0.0015 0.0485 0.0527 | 0.000 | 0.012 | 0.014 | 0.013 | 0.000 | 0.000 | 0.009 |
| 88.7 | A | 0.0824 -0.0196 0.0542 | 0.034 | 0.002 | 0.015 | -0.005 | 0.022 | -0.008 | 0.017 |
| 91.9 | A | 0.0387 0.0758 -0.1327 | 0.007 | 0.027 | 0.081 | -0.047 | -0.024 | 0.014 | 0.038 |
| 94.2 | A | 0.1313 -0.0858 0.0052 | 0.076 | 0.032 | 0.000 | -0.002 | 0.003 | -0.050 | 0.036 |
| 97.2 | A | 0.1088 -0.0220 -0.1152 | 0.049 | 0.002 | 0.055 | 0.011 | -0.052 | -0.010 | 0.035 |
| 98.7 | A | 0.1029 -0.0026 0.0284 | 0.043 | 0.000 | 0.003 | 0.000 | 0.012 | -0.001 | 0.015 |
| 101.5 | A | -0.0834 0.1450 -0.0823 | 0.026 | 0.080 | 0.026 | -0.045 | 0.026 | -0.046 | 0.044 |
| 102.7 | A | -0.0581 -0.0094 0.0172 | 0.013 | 0.000 | 0.001 | -0.001 | -0.004 | 0.002 | 0.005 |
| 104.7 | A | 0.0187 -0.1114 0.1509 | 0.001 | 0.044 | 0.081 | -0.060 | 0.010 | -0.007 | 0.042 |
| 107.9 | A | -0.0480 0.0895 -0.1260 | 0.008 | 0.027 | 0.053 | -0.038 | 0.020 | -0.014 | 0.029 |
| 110.4 | A | -0.0238 -0.1204 0.0639 | 0.002 | 0.046 | 0.013 | -0.025 | -0.005 | 0.009 | 0.020 |
| 112.6 | A | -0.0306 0.0076 0.0023 | 0.003 | 0.000 | 0.000 | 0.000 | 0.000 | -0.001 | 0.001 |
| 113.5 | A | 0.1623 0.0623 0.0424 | 0.080 | 0.012 | 0.005 | 0.008 | 0.021 | 0.031 | 0.032 |
| 116.7 | A | 0.0788 0.0723 -0.0008 | 0.018 | 0.015 | 0.000 | 0.000 | 0.000 | 0.016 | 0.011 |
| 119.7 | A | 0.0273 -0.0556 0.0044 | 0.002 | 0.008 | 0.000 | -0.001 | 0.000 | -0.004 | 0.004 |
| 122.4 | A | -0.0482 0.0222 0.0008 | 0.006 | 0.001 | 0.000 | 0.000 | 0.000 | -0.003 | 0.002 |
| 124.5 | A | 0.0201 0.0189 -0.0387 | 0.001 | 0.001 | 0.004 | -0.002 | -0.002 | 0.001 | 0.002 |
| 125.9 | A | 0.0302 0.0262 -0.0874 | 0.002 | 0.002 | 0.019 | -0.006 | -0.007 | 0.002 | 0.008 |
| 129.2 | A | 0.1093 -0.1510 0.0013 | 0.028 | 0.053 | 0.000 | 0.000 | 0.000 | -0.039 | 0.027 |
| 129.9 | A | -0.2320 0.2373 -0.0064 | 0.125 | 0.130 | 0.000 | -0.004 | 0.003 | -0.127 | 0.085 |
| 130.8 | A | -0.2022 0.1610 -0.0202 | 0.093 | 0.059 | 0.001 | -0.007 | 0.009 | -0.074 | 0.051 |
| 133.7 | A | -0.1488 -0.0099 -0.1124 | 0.048 | 0.000 | 0.028 | 0.002 | 0.037 | 0.003 | 0.025 |
| 135.0 | A | 0.1198 0.0659 0.0085 | 0.031 | 0.009 | 0.000 | 0.001 | 0.002 | 0.017 | 0.013 |
| 135.6 | A | 0.0310 -0.0643 -0.0145 | 0.002 | 0.009 | 0.000 | 0.002 | -0.001 | -0.004 | 0.004 |
| 136.4 | A | -0.1123 -0.1260 -0.1418 | 0.026 | 0.033 | 0.042 | 0.038 | 0.033 | 0.030 | 0.034 |
| 138.4 | A | -0.0844 -0.1426 0.0804 | 0.015 | 0.042 | 0.013 | -0.023 | -0.014 | 0.025 | 0.023 |
| 142.9 | A | -0.0594 -0.1063 0.2687 | 0.007 | 0.022 | 0.138 | -0.055 | -0.031 | 0.012 | 0.056 |
| 143.3 | A | 0.0134 -0.0753 -0.0367 | 0.000 | 0.011 | 0.003 | 0.005 | -0.001 | -0.002 | 0.005 |
| 147.5 | A | 0.0530 -0.1344 -0.1023 | 0.005 | 0.032 | 0.019 | 0.025 | -0.010 | -0.013 | 0.019 |
| 148.4 | A | 0.0716 0.0906 -0.1058 | 0.009 | 0.015 | 0.020 | -0.017 | -0.013 | 0.012 | 0.015 |
| 151.8 | A | 0.0234 0.0290 0.0119 | 0.001 | 0.001 | 0.000 | 0.001 | 0.000 | 0.001 | 0.001 |
| 152.7 | A | 0.0229 0.0096 -0.0273 | 0.001 | 0.000 | 0.001 | 0.000 | -0.001 | 0.000 | 0.001 |
| 156.9 | A | 0.0727 -0.0346 0.0750 | 0.008 | 0.002 | 0.009 | -0.004 | 0.009 | -0.004 | 0.006 |
| 157.7 | A | -0.0034 0.1442 0.0607 | 0.000 | 0.033 | 0.006 | 0.014 | 0.000 | -0.001 | 0.013 |
| 160.8 | A | -0.0263 0.1491 -0.2230 | 0.001 | 0.034 | 0.075 | -0.050 | 0.009 | -0.006 | 0.037 |
| 162.5 | A | -0.0061 0.2324 -0.1400 | 0.000 | 0.080 | 0.029 | -0.048 | 0.001 | -0.002 | 0.036 |
| 163.9 | A | -0.0130 -0.1561 0.0964 | 0.000 | 0.035 | 0.014 | -0.022 | -0.002 | 0.003 | 0.016 |
| 165.8 | A | -0.0038 0.0180 -0.0412 | 0.000 | 0.000 | 0.002 | -0.001 | 0.000 | 0.000 | 0.001 |
| 167.1 | A | 0.0101 0.0274 0.1042 | 0.000 | 0.001 | 0.015 | 0.004 | 0.001 | 0.000 | 0.005 |
| 168.2 | A | -0.1227 0.3121 0.0568 | 0.021 | 0.135 | 0.004 | 0.024 | -0.010 | -0.053 | 0.053 |
| 170.8 | A | 0.1166 -0.1026 0.0404 | 0.018 | 0.014 | 0.002 | -0.006 | 0.006 | -0.016 | 0.011 |
| 172.6 | A | 0.0400 0.0332 -0.1051 | 0.002 | 0.001 | 0.015 | -0.005 | -0.006 | 0.002 | 0.006 |
| 174.5 | A | 0.0178 0.1135 -0.0496 | 0.000 | 0.017 | 0.003 | -0.007 | -0.001 | 0.003 | 0.007 |
| 176.8 | A | -0.2009 0.0614 -0.0541 | 0.050 | 0.005 | 0.004 | -0.004 | 0.014 | -0.015 | 0.020 |
| 178.9 | A | -0.1959 0.0455 0.0749 | 0.047 | 0.003 | 0.007 | 0.004 | -0.018 | -0.011 | 0.019 |
| 180.7 | A | 0.1149 0.0361 -0.0413 | 0.016 | 0.002 | 0.002 | -0.002 | -0.006 | 0.005 | 0.006 |
| 183.2 | A | -0.1645 0.0391 -0.0309 | 0.031 | 0.002 | 0.001 | -0.001 | 0.006 | -0.007 | 0.011 |
| 186.3 | A | -0.1014 0.1348 0.0171 | 0.012 | 0.020 | 0.000 | 0.003 | -0.002 | -0.015 | 0.011 |
| 187.5 | A | 0.0020 -0.2674 0.0483 | 0.000 | 0.080 | 0.003 | -0.014 | 0.000 | -0.001 | 0.027 |
| 188.6 | A | 0.1426 -0.2596 0.0702 | 0.022 | 0.074 | 0.005 | -0.020 | 0.011 | -0.041 | 0.034 |
| 190.8 | A | -0.1679 -0.0801 0.0892 | 0.030 | 0.007 | 0.009 | -0.008 | -0.016 | 0.014 | 0.015 |
| 191.5 | A | 0.2881 0.0086 -0.1691 | 0.088 | 0.000 | 0.030 | -0.002 | -0.052 | 0.003 | 0.040 |
| 193.8 | A | -0.0832 0.0354 -0.0757 | 0.007 | 0.001 | 0.006 | -0.003 | 0.007 | -0.003 | 0.005 |
| 196.3 | A | -0.1977 0.3666 -0.1588 | 0.040 | 0.136 | 0.026 | -0.059 | 0.032 | -0.074 | 0.067 |
| 198.0 | A | -0.1140 0.3428 -0.3040 | 0.013 | 0.117 | 0.092 | -0.104 | 0.035 | -0.039 | 0.074 |
| 199.7 | A | 0.0837 -0.1456 0.1266 | 0.007 | 0.021 | 0.016 | -0.018 | 0.010 | -0.012 | 0.014 |
| 202.0 | A | 0.1970 -0.0604 -0.0477 | 0.037 | 0.003 | 0.002 | 0.003 | -0.009 | -0.011 | 0.014 |
| 203.2 | A | 0.0253 -0.0998 0.1373 | 0.001 | 0.009 | 0.018 | -0.013 | 0.003 | -0.002 | 0.009 |
| 204.0 | A | 0.1244 0.1512 -0.2448 | 0.015 | 0.021 | 0.056 | -0.035 | -0.029 | 0.018 | 0.031 |
| 206.3 | A | 0.0744 0.1768 -0.1712 | 0.005 | 0.029 | 0.027 | -0.028 | -0.012 | 0.012 | 0.020 |
| 208.9 | A | -0.2230 -0.3478 -0.1048 | 0.045 | 0.108 | 0.010 | 0.033 | 0.021 | 0.069 | 0.054 |
| 210.3 | A | -0.1029 -0.1285 -0.2919 | 0.009 | 0.015 | 0.075 | 0.033 | 0.027 | 0.012 | 0.033 |
| 211.0 | A | 0.2088 0.0046 -0.2591 | 0.038 | 0.000 | 0.059 | -0.001 | -0.048 | 0.001 | 0.032 |
| 213.5 | A | 0.1517 0.0520 0.0187 | 0.020 | 0.002 | 0.000 | 0.001 | 0.002 | 0.007 | 0.007 |
| 216.4 | A | 0.0308 0.0280 -0.1530 | 0.001 | 0.001 | 0.020 | -0.004 | -0.004 | 0.001 | 0.007 |
| 218.6 | A | -0.4210 -0.2193 0.3478 | 0.145 | 0.039 | 0.099 | -0.062 | -0.120 | 0.076 | 0.094 |
| 221.7 | A | -0.1913 0.0047 -0.0627 | 0.029 | 0.000 | 0.003 | 0.000 | 0.010 | -0.001 | 0.011 |
| 228.6 | A | -0.1763 0.4105 -0.1373 | 0.023 | 0.126 | 0.014 | -0.042 | 0.018 | -0.054 | 0.054 |
| 230.5 | A | -0.3461 -0.1051 0.1553 | 0.088 | 0.008 | 0.018 | -0.012 | -0.040 | 0.027 | 0.038 |
| 233.0 | A | 0.0991 0.3066 0.6390 | 0.007 | 0.068 | 0.294 | 0.141 | 0.046 | 0.022 | 0.123 |
| 233.4 | A | -0.7338 -0.1729 0.1919 | 0.386 | 0.021 | 0.026 | -0.024 | -0.101 | 0.091 | 0.145 |
| 235.9 | A | -0.2277 0.1417 -0.2414 | 0.036 | 0.014 | 0.041 | -0.024 | 0.039 | -0.023 | 0.030 |
| 237.7 | A | -0.1509 -0.3239 -0.4046 | 0.016 | 0.073 | 0.113 | 0.091 | 0.042 | 0.034 | 0.067 |
| 238.9 | A | -0.2928 -0.0148 -0.1875 | 0.059 | 0.000 | 0.024 | 0.002 | 0.038 | 0.003 | 0.028 |
| 239.6 | A | -0.4504 0.1912 0.3988 | 0.138 | 0.025 | 0.108 | 0.052 | -0.122 | -0.059 | 0.090 |
| 243.3 | A | -0.4125 -0.5770 -0.1117 | 0.112 | 0.220 | 0.008 | 0.043 | 0.030 | 0.157 | 0.114 |
| 246.0 | A | -0.0164 -0.1772 -0.2028 | 0.000 | 0.020 | 0.027 | 0.023 | 0.002 | 0.002 | 0.016 |
| 248.0 | A | 0.0517 -0.3517 0.0126 | 0.002 | 0.079 | 0.000 | -0.003 | 0.000 | -0.012 | 0.027 |
| 250.7 | A | 0.1630 0.0363 0.1571 | 0.017 | 0.001 | 0.015 | 0.004 | 0.016 | 0.004 | 0.011 |
| 253.1 | A | 0.2536 -0.3825 -0.3082 | 0.039 | 0.089 | 0.058 | 0.072 | -0.048 | -0.059 | 0.062 |
| 254.1 | A | -0.3477 -0.1925 0.1513 | 0.073 | 0.022 | 0.014 | -0.018 | -0.032 | 0.041 | 0.036 |
| 256.0 | A | 0.0408 -0.1123 0.0798 | 0.001 | 0.008 | 0.004 | -0.005 | 0.002 | -0.003 | 0.004 |
| 257.5 | A | 0.0348 -0.1371 -0.1025 | 0.001 | 0.011 | 0.006 | 0.008 | -0.002 | -0.003 | 0.006 |
| 259.3 | A | -0.0039 0.1248 0.1017 | 0.000 | 0.009 | 0.006 | 0.007 | 0.000 | 0.000 | 0.005 |
| 260.7 | A | -0.0483 0.0036 -0.2380 | 0.001 | 0.000 | 0.033 | 0.000 | 0.007 | 0.000 | 0.011 |
| 262.9 | A | -0.0021 -0.3897 -0.4391 | 0.000 | 0.086 | 0.109 | 0.097 | 0.001 | 0.000 | 0.065 |
| 263.6 | A | -0.6202 -0.0047 -0.4249 | 0.216 | 0.000 | 0.102 | 0.001 | 0.148 | 0.002 | 0.106 |
| 265.6 | A | 0.1759 -0.0148 -0.3914 | 0.017 | 0.000 | 0.085 | 0.003 | -0.038 | -0.001 | 0.034 |
| 269.0 | A | 0.0446 0.1283 -0.2919 | 0.001 | 0.009 | 0.046 | -0.020 | -0.007 | 0.003 | 0.019 |
| 269.9 | A | -0.1371 -0.1376 -0.1487 | 0.010 | 0.010 | 0.012 | 0.011 | 0.011 | 0.010 | 0.011 |
| 271.1 | A | -0.3078 0.1428 -0.1233 | 0.050 | 0.011 | 0.008 | -0.009 | 0.020 | -0.023 | 0.023 |
| 273.4 | A | 0.1215 0.0206 -0.4114 | 0.008 | 0.000 | 0.088 | -0.004 | -0.026 | 0.001 | 0.032 |
| 276.7 | A | -0.1663 0.2109 -0.3454 | 0.014 | 0.023 | 0.061 | -0.037 | 0.029 | -0.018 | 0.033 |
| 278.5 | A | -0.1032 -0.0631 0.1095 | 0.005 | 0.002 | 0.006 | -0.003 | -0.006 | 0.003 | 0.004 |
| 285.2 | A | -0.1817 0.0493 0.0341 | 0.016 | 0.001 | 0.001 | 0.001 | -0.003 | -0.004 | 0.006 |
| 289.4 | A | -0.3632 0.3176 0.0546 | 0.062 | 0.047 | 0.001 | 0.008 | -0.009 | -0.054 | 0.037 |
| 290.6 | A | 0.3140 0.0852 0.1809 | 0.046 | 0.003 | 0.015 | 0.007 | 0.026 | 0.012 | 0.021 |
| 295.9 | A | 0.0374 0.0749 0.0626 | 0.001 | 0.003 | 0.002 | 0.002 | 0.001 | 0.001 | 0.002 |
| 298.8 | A | 0.0208 0.0997 0.0595 | 0.000 | 0.004 | 0.002 | 0.003 | 0.001 | 0.001 | 0.002 |
| 299.4 | A | -0.3850 0.2018 -0.0432 | 0.065 | 0.018 | 0.001 | -0.004 | 0.007 | -0.034 | 0.028 |
| 310.2 | A | -0.2148 0.3317 -0.0682 | 0.019 | 0.045 | 0.002 | -0.009 | 0.006 | -0.029 | 0.022 |
| 318.7 | A | 0.1102 -0.0777 0.0731 | 0.005 | 0.002 | 0.002 | -0.002 | 0.003 | -0.003 | 0.003 |
| 319.6 | A | -0.1883 -0.0304 0.0627 | 0.014 | 0.000 | 0.002 | -0.001 | -0.005 | 0.002 | 0.005 |
| 322.6 | A | -0.1765 -0.0346 -0.0933 | 0.012 | 0.000 | 0.003 | 0.001 | 0.006 | 0.002 | 0.005 |
| 326.1 | A | 0.3395 0.3204 -0.0565 | 0.042 | 0.038 | 0.001 | -0.007 | -0.007 | 0.040 | 0.027 |
| 330.4 | A | 0.1000 0.1069 0.0216 | 0.004 | 0.004 | 0.000 | 0.001 | 0.001 | 0.004 | 0.003 |
| 331.0 | A | -0.1230 0.0755 -0.0606 | 0.005 | 0.002 | 0.001 | -0.002 | 0.003 | -0.003 | 0.003 |
| 340.4 | A | 0.0302 0.3004 0.0112 | 0.000 | 0.030 | 0.000 | 0.001 | 0.000 | 0.003 | 0.010 |
| 345.2 | A | -0.2700 0.0213 0.0028 | 0.024 | 0.000 | 0.000 | 0.000 | 0.000 | -0.002 | 0.008 |
| 347.1 | A | -0.2267 0.2938 -0.0205 | 0.017 | 0.028 | 0.000 | -0.002 | 0.002 | -0.022 | 0.015 |
| 349.1 | A | 0.1983 0.0244 0.0074 | 0.013 | 0.000 | 0.000 | 0.000 | 0.000 | 0.002 | 0.004 |
| 365.9 | A | -0.0467 0.0223 0.0133 | 0.001 | 0.000 | 0.000 | 0.000 | 0.000 | 0.000 | 0.000 |
| 369.0 | A | -0.0559 0.0941 0.0450 | 0.001 | 0.003 | 0.001 | 0.001 | -0.001 | -0.002 | 0.001 |
| 372.4 | A | 0.0159 -0.2228 0.0341 | 0.000 | 0.014 | 0.000 | -0.002 | 0.000 | -0.001 | 0.005 |
| 380.4 | A | 0.0614 0.2086 0.0208 | 0.001 | 0.012 | 0.000 | 0.001 | 0.000 | 0.003 | 0.004 |
| 412.2 | A | -0.0007 0.0300 -0.0728 | 0.000 | 0.000 | 0.001 | -0.001 | 0.000 | 0.000 | 0.000 |
| 424.7 | A | -0.0090 0.0533 -0.0505 | 0.000 | 0.001 | 0.001 | -0.001 | 0.000 | 0.000 | 0.000 |
| 431.1 | A | -0.0572 0.0100 0.0321 | 0.001 | 0.000 | 0.000 | 0.000 | 0.000 | 0.000 | 0.000 |
| 436.9 | A | 0.0115 0.0090 -0.0104 | 0.000 | 0.000 | 0.000 | 0.000 | 0.000 | 0.000 | 0.000 |
| 441.4 | A | 0.0326 -0.0072 -0.2206 | 0.000 | 0.000 | 0.010 | 0.000 | -0.001 | 0.000 | 0.003 |
| 451.1 | A | 0.0888 0.0406 0.0799 | 0.002 | 0.000 | 0.001 | 0.001 | 0.001 | 0.001 | 0.001 |
| 466.8 | A | -0.0605 -0.0530 0.6846 | 0.001 | 0.001 | 0.084 | -0.007 | -0.007 | 0.001 | 0.028 |
| 467.9 | A | 0.0814 0.1303 0.2847 | 0.001 | 0.003 | 0.014 | 0.007 | 0.004 | 0.002 | 0.006 |
| 489.7 | A | -0.1348 -0.0890 -0.0025 | 0.003 | 0.001 | 0.000 | 0.000 | 0.000 | 0.002 | 0.001 |
| 501.7 | A | -0.3536 -0.3252 0.0948 | 0.019 | 0.016 | 0.001 | -0.005 | -0.005 | 0.018 | 0.012 |
| 518.8 | A | 0.0074 0.0144 -0.0136 | 0.000 | 0.000 | 0.000 | 0.000 | 0.000 | 0.000 | 0.000 |
| 545.9 | A | -0.0701 -0.0160 0.2376 | 0.001 | 0.000 | 0.007 | 0.000 | -0.002 | 0.000 | 0.003 |
| 549.7 | A | 0.0284 -0.0333 -0.0068 | 0.000 | 0.000 | 0.000 | 0.000 | 0.000 | 0.000 | 0.000 |
| 553.6 | A | 0.0837 -0.0127 -0.1077 | 0.001 | 0.000 | 0.001 | 0.000 | -0.001 | 0.000 | 0.001 |
| 555.0 | A | -0.0036 0.0068 -0.4938 | 0.000 | 0.000 | 0.031 | 0.000 | 0.000 | 0.000 | 0.010 |
| 559.7 | A | 0.0477 0.0451 -0.3228 | 0.000 | 0.000 | 0.013 | -0.002 | -0.002 | 0.000 | 0.005 |
| 565.8 | A | -0.0677 -0.0333 0.1864 | 0.001 | 0.000 | 0.004 | -0.001 | -0.002 | 0.000 | 0.002 |
| 567.3 | A | 0.0496 0.1256 0.3758 | 0.000 | 0.002 | 0.017 | 0.006 | 0.002 | 0.001 | 0.006 |
| 573.1 | A | 0.0838 0.0341 -0.0105 | 0.001 | 0.000 | 0.000 | 0.000 | 0.000 | 0.000 | 0.000 |
| 581.1 | A | -0.1167 0.1296 0.0162 | 0.002 | 0.002 | 0.000 | 0.000 | 0.000 | -0.002 | 0.001 |
| 597.3 | A | -0.0029 0.0195 -0.4708 | 0.000 | 0.000 | 0.024 | -0.001 | 0.000 | 0.000 | 0.008 |
| 607.5 | A | 0.2494 -0.3097 0.0109 | 0.007 | 0.010 | 0.000 | 0.000 | 0.000 | -0.008 | 0.006 |
| 646.5 | A | -0.7240 1.3482 -0.1218 | 0.049 | 0.170 | 0.001 | -0.015 | 0.008 | -0.091 | 0.073 |
| 652.9 | A | 0.5408 0.9603 -0.1270 | 0.027 | 0.085 | 0.001 | -0.011 | -0.006 | 0.048 | 0.038 |
| 655.2 | A | -1.1503 -0.1401 -0.0050 | 0.120 | 0.002 | 0.000 | 0.000 | 0.001 | 0.015 | 0.041 |
| 668.6 | A | 0.7210 0.0712 0.1612 | 0.045 | 0.000 | 0.002 | 0.001 | 0.010 | 0.004 | 0.016 |
| 672.5 | A | 1.1701 0.2901 -0.0738 | 0.118 | 0.007 | 0.000 | -0.002 | -0.007 | 0.029 | 0.042 |
| 675.9 | A | 0.2084 0.0070 -0.1218 | 0.004 | 0.000 | 0.001 | 0.000 | -0.002 | 0.000 | 0.002 |
| 678.6 | A | -0.0675 -0.1941 -0.1045 | 0.000 | 0.003 | 0.001 | 0.002 | 0.001 | 0.001 | 0.002 |
| 688.3 | A | -0.3312 0.8575 0.1207 | 0.009 | 0.061 | 0.001 | 0.009 | -0.003 | -0.023 | 0.024 |
| 692.4 | A | 0.3170 0.5790 -0.0758 | 0.008 | 0.027 | 0.000 | -0.004 | -0.002 | 0.015 | 0.012 |
| 696.8 | A | -0.3491 -0.3649 -0.6756 | 0.010 | 0.011 | 0.037 | 0.020 | 0.019 | 0.010 | 0.019 |
| 701.8 | A | 0.2411 -1.0581 -0.0818 | 0.005 | 0.089 | 0.001 | 0.007 | -0.002 | -0.020 | 0.031 |
| 704.8 | A | -0.7190 -0.1047 0.3121 | 0.041 | 0.001 | 0.008 | -0.003 | -0.018 | 0.006 | 0.016 |
| 719.0 | A | -0.0479 0.1635 -0.3695 | 0.000 | 0.002 | 0.010 | -0.005 | 0.001 | -0.001 | 0.004 |
| 730.3 | A | 0.2207 0.0061 0.2314 | 0.004 | 0.000 | 0.004 | 0.000 | 0.004 | 0.000 | 0.002 |
| 734.3 | A | 0.1442 0.0717 0.1919 | 0.002 | 0.000 | 0.003 | 0.001 | 0.002 | 0.001 | 0.002 |
| 734.7 | A | -0.1191 -0.0043 0.0406 | 0.001 | 0.000 | 0.000 | 0.000 | 0.000 | 0.000 | 0.000 |
| 748.0 | A | -0.0036 -0.0389 0.2558 | 0.000 | 0.000 | 0.005 | -0.001 | 0.000 | 0.000 | 0.002 |
| 755.6 | A | -0.2215 0.2261 -0.0210 | 0.003 | 0.003 | 0.000 | 0.000 | 0.000 | -0.003 | 0.002 |
| 761.0 | A | 0.1500 -0.1612 0.1303 | 0.002 | 0.002 | 0.001 | -0.001 | 0.001 | -0.002 | 0.001 |
| 768.6 | A | -0.0814 -0.1438 1.0876 | 0.000 | 0.001 | 0.078 | -0.010 | -0.006 | 0.001 | 0.027 |
| 773.3 | A | -0.4775 -0.0454 -0.0490 | 0.015 | 0.000 | 0.000 | 0.000 | 0.002 | 0.001 | 0.005 |
| 784.3 | A | -0.0935 -0.1319 0.2126 | 0.001 | 0.001 | 0.003 | -0.002 | -0.001 | 0.001 | 0.002 |
| 793.1 | A | 0.0796 0.2753 0.3917 | 0.000 | 0.005 | 0.010 | 0.007 | 0.002 | 0.001 | 0.005 |
| 800.5 | A | 0.0579 0.0927 1.5688 | 0.000 | 0.001 | 0.150 | 0.009 | 0.006 | 0.000 | 0.050 |

With ε∞, the static permittivity is:

```
 7.766  -0.223   0.207
-0.223   7.310  -0.595
 0.207  -0.595   7.024
```

Its principal values are 6.55, 7.47 and 8.08, with a mean of 7.37, of which the lattice gives 57%. It is the value at fixed cell shape, harmonic and at 0 K.

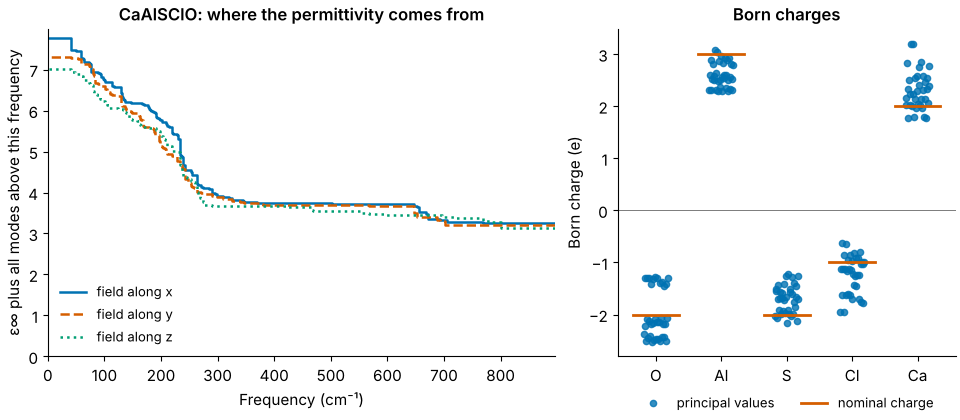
Left: the diagonal entries of the permittivity of polymorph S2 of CaAlSClO, as ε∞ plus what each real polar mode adds, summed from the highest mode down, so that they reach the static values at zero frequency. Right: the three principal values of the Born charge of each site, by element.

## Longitudinal modes

A long longitudinal wave of polarisation carries its own field, which stiffens it. For a wave along the unit vector q, the dynamical matrix gains 4π(e²/4πε₀) (q·p)(q·p)′/(V q·ε∞·q) between any two polar modes. The table has the polar modes' frequencies in cm⁻¹, in order, without that field and for waves along each axis. A row needn't be one mode throughout, since the field mixes them.

| No field | q along x | q along y | q along z |
| --- | --- | --- | --- |
| 40.4 | 40.7 | 40.5 | 40.5 |
| 40.9 | 41.4 | 40.9 | 41.1 |
| 48.4 | 48.4 | 48.4 | 48.6 |
| 50.6 | 50.6 | 50.6 | 50.6 |
| 53.5 | 53.5 | 53.5 | 53.5 |
| 59.3 | 59.9 | 59.7 | 59.5 |
| 61.9 | 62.0 | 61.9 | 62.3 |
| 64.7 | 64.9 | 64.7 | 64.7 |
| 71.2 | 71.3 | 71.2 | 71.2 |
| 73.0 | 73.1 | 73.2 | 73.3 |
| 75.1 | 75.2 | 75.4 | 75.4 |
| 76.4 | 77.4 | 76.4 | 76.4 |
| 78.9 | 78.9 | 78.9 | 78.9 |
| 79.9 | 79.9 | 80.3 | 80.5 |
| 82.2 | 82.2 | 82.3 | 82.4 |
| 82.7 | 82.7 | 84.0 | 83.1 |
| 87.1 | 87.1 | 87.2 | 87.2 |
| 88.7 | 88.9 | 88.7 | 88.8 |
| 91.9 | 91.9 | 92.1 | 92.4 |
| 94.2 | 94.6 | 94.4 | 94.2 |
| 97.2 | 97.5 | 97.2 | 97.6 |
| 98.7 | 99.0 | 98.7 | 98.7 |
| 101.5 | 101.7 | 102.0 | 101.7 |
| 102.7 | 102.9 | 102.7 | 102.8 |
| 104.7 | 104.7 | 105.0 | 105.3 |
| 107.9 | 108.0 | 108.1 | 108.4 |
| 110.4 | 110.4 | 110.8 | 110.5 |
| 112.6 | 112.6 | 112.6 | 112.6 |
| 113.5 | 114.0 | 113.6 | 113.5 |
| 116.7 | 116.9 | 116.9 | 116.7 |
| 119.7 | 119.7 | 119.7 | 119.7 |
| 122.4 | 122.4 | 122.4 | 122.4 |
| 124.5 | 124.5 | 124.5 | 124.5 |
| 125.9 | 125.9 | 125.9 | 126.0 |
| 129.2 | 129.3 | 129.4 | 129.2 |
| 129.9 | 130.3 | 130.4 | 129.9 |
| 130.8 | 131.9 | 132.0 | 130.8 |
| 133.7 | 134.2 | 133.7 | 133.9 |
| 135.0 | 135.4 | 135.1 | 135.0 |
| 135.6 | 135.7 | 135.7 | 135.6 |
| 136.4 | 137.0 | 136.8 | 136.8 |
| 138.4 | 138.7 | 138.9 | 138.5 |
| 142.9 | 142.9 | 143.0 | 143.2 |
| 143.3 | 143.3 | 143.5 | 144.3 |
| 147.5 | 147.6 | 147.8 | 147.7 |
| 148.4 | 148.5 | 148.6 | 148.7 |
| 151.8 | 151.8 | 151.8 | 151.8 |
| 152.7 | 152.7 | 152.7 | 152.7 |
| 156.9 | 157.0 | 156.9 | 157.0 |
| 157.7 | 157.7 | 157.9 | 157.7 |
| 160.8 | 160.8 | 161.0 | 161.4 |
| 162.5 | 162.5 | 163.1 | 162.9 |
| 163.9 | 163.9 | 164.4 | 164.2 |
| 165.8 | 165.8 | 165.8 | 165.9 |
| 167.1 | 167.1 | 167.1 | 167.3 |
| 168.2 | 168.3 | 169.7 | 168.2 |
| 170.8 | 171.0 | 171.2 | 170.8 |
| 172.6 | 172.6 | 172.6 | 172.8 |
| 174.5 | 174.5 | 174.7 | 174.5 |
| 176.8 | 177.2 | 176.9 | 176.9 |
| 178.9 | 179.4 | 179.0 | 179.0 |
| 180.7 | 180.9 | 180.7 | 180.7 |
| 183.2 | 183.5 | 183.2 | 183.2 |
| 186.3 | 186.4 | 186.4 | 186.3 |
| 187.5 | 187.5 | 187.9 | 187.5 |
| 188.6 | 188.7 | 189.7 | 188.6 |
| 190.8 | 190.9 | 190.9 | 190.9 |
| 191.5 | 192.6 | 191.5 | 191.8 |
| 193.8 | 193.9 | 193.8 | 193.8 |
| 196.3 | 196.7 | 197.0 | 196.4 |
| 198.0 | 198.2 | 199.3 | 198.8 |
| 199.7 | 199.7 | 200.9 | 199.9 |
| 202.0 | 202.4 | 202.1 | 202.0 |
| 203.2 | 203.2 | 203.3 | 203.3 |
| 204.0 | 204.2 | 204.4 | 204.6 |
| 206.3 | 206.4 | 206.7 | 206.7 |
| 208.9 | 209.3 | 210.1 | 209.0 |
| 210.3 | 210.4 | 211.0 | 210.6 |
| 211.0 | 211.4 | 211.9 | 212.4 |
| 213.5 | 213.7 | 213.6 | 213.5 |
| 216.4 | 216.5 | 216.5 | 216.6 |
| 218.6 | 220.0 | 219.4 | 220.1 |
| 221.7 | 222.1 | 221.7 | 221.8 |
| 228.6 | 228.7 | 229.8 | 228.7 |
| 230.5 | 230.9 | 230.7 | 230.6 |
| 233.0 | 233.0 | 233.3 | 233.4 |
| 233.4 | 235.5 | 234.3 | 235.1 |
| 235.9 | 236.9 | 236.1 | 236.4 |
| 237.7 | 237.9 | 238.6 | 238.5 |
| 238.9 | 239.1 | 238.9 | 239.1 |
| 239.6 | 242.0 | 240.0 | 243.0 |
| 243.3 | 246.0 | 245.5 | 244.7 |
| 246.0 | 247.8 | 246.7 | 247.6 |
| 248.0 | 248.6 | 250.5 | 248.0 |
| 250.7 | 251.2 | 250.9 | 251.0 |
| 253.1 | 253.5 | 253.9 | 253.8 |
| 254.1 | 255.9 | 255.8 | 255.0 |
| 256.0 | 257.1 | 257.0 | 256.1 |
| 257.5 | 257.6 | 258.7 | 257.6 |
| 259.3 | 259.3 | 260.2 | 259.4 |
| 260.7 | 260.7 | 260.7 | 260.9 |
| 262.9 | 262.9 | 263.6 | 263.2 |
| 263.6 | 265.5 | 265.6 | 264.9 |
| 265.6 | 268.8 | 267.9 | 268.1 |
| 269.0 | 269.2 | 269.4 | 269.7 |
| 269.9 | 270.2 | 270.6 | 270.8 |
| 271.1 | 273.2 | 273.4 | 271.8 |
| 273.4 | 275.8 | 274.1 | 275.8 |
| 276.7 | 278.1 | 278.3 | 278.4 |
| 278.5 | 280.7 | 280.4 | 285.1 |
| 285.2 | 285.8 | 285.2 | 289.1 |
| 289.4 | 290.1 | 290.5 | 289.8 |
| 290.6 | 295.3 | 293.1 | 295.7 |
| 295.9 | 296.0 | 296.1 | 298.5 |
| 298.8 | 298.8 | 298.9 | 299.3 |
| 299.4 | 306.4 | 301.2 | 305.6 |
| 310.2 | 312.9 | 313.5 | 310.9 |
| 318.7 | 318.9 | 318.9 | 319.0 |
| 319.6 | 320.5 | 319.6 | 319.9 |
| 322.6 | 323.3 | 322.6 | 323.1 |
| 326.1 | 329.5 | 328.5 | 326.3 |
| 330.4 | 330.7 | 330.7 | 330.4 |
| 331.0 | 333.8 | 331.5 | 331.2 |
| 340.4 | 340.4 | 342.4 | 340.4 |
| 345.2 | 346.1 | 345.2 | 345.2 |
| 347.1 | 348.3 | 349.1 | 347.1 |
| 349.1 | 353.9 | 350.4 | 349.1 |
| 365.9 | 366.0 | 365.9 | 365.9 |
| 369.0 | 369.1 | 369.2 | 369.0 |
| 372.4 | 372.4 | 373.5 | 372.4 |
| 380.4 | 380.5 | 381.5 | 380.4 |
| 412.2 | 412.2 | 412.2 | 412.3 |
| 424.7 | 424.7 | 424.8 | 424.8 |
| 431.1 | 431.1 | 431.1 | 431.1 |
| 436.9 | 436.9 | 436.9 | 436.9 |
| 441.4 | 441.4 | 441.4 | 442.0 |
| 451.1 | 451.2 | 451.2 | 451.2 |
| 466.8 | 466.8 | 466.8 | 467.7 |
| 467.9 | 468.0 | 468.1 | 474.2 |
| 489.7 | 489.9 | 489.8 | 489.7 |
| 501.7 | 503.1 | 502.9 | 501.8 |
| 518.8 | 518.8 | 518.8 | 518.8 |
| 545.9 | 545.9 | 545.9 | 546.3 |
| 549.7 | 549.7 | 549.7 | 549.7 |
| 553.6 | 553.7 | 553.6 | 553.6 |
| 555.0 | 555.0 | 555.0 | 556.8 |
| 559.7 | 559.7 | 559.7 | 561.0 |
| 565.8 | 565.9 | 565.8 | 566.0 |
| 567.3 | 567.3 | 567.4 | 569.7 |
| 573.1 | 573.1 | 573.1 | 573.1 |
| 581.1 | 581.2 | 581.2 | 581.1 |
| 597.3 | 597.3 | 597.3 | 599.7 |
| 607.5 | 607.9 | 608.1 | 607.5 |
| 646.5 | 647.8 | 650.2 | 646.7 |
| 652.9 | 653.2 | 655.2 | 653.0 |
| 655.2 | 660.9 | 664.4 | 655.2 |
| 668.6 | 669.7 | 668.7 | 668.8 |
| 672.5 | 675.8 | 673.4 | 672.5 |
| 675.9 | 678.6 | 675.9 | 676.0 |
| 678.6 | 685.9 | 678.9 | 678.7 |
| 688.3 | 690.4 | 690.5 | 688.3 |
| 692.4 | 694.3 | 694.7 | 692.4 |
| 696.8 | 698.7 | 697.6 | 699.7 |
| 701.8 | 702.2 | 704.8 | 701.9 |
| 704.8 | 718.8 | 718.5 | 705.8 |
| 719.0 | 721.4 | 730.0 | 720.0 |
| 730.3 | 731.6 | 730.3 | 730.6 |
| 734.3 | 734.5 | 734.7 | 734.5 |
| 734.7 | 735.9 | 734.7 | 734.7 |
| 748.0 | 748.0 | 748.0 | 748.4 |
| 755.6 | 756.4 | 756.6 | 755.6 |
| 761.0 | 761.3 | 761.6 | 761.0 |
| 768.6 | 768.7 | 769.0 | 773.2 |
| 773.3 | 777.0 | 773.3 | 774.7 |
| 784.3 | 784.5 | 784.5 | 784.5 |
| 793.1 | 793.3 | 794.3 | 793.5 |
| 800.5 | 800.6 | 800.7 | 830.2 |

The Lyddane–Sachs–Teller relation checks the bookkeeping: the product of the squared frequencies with the field, over that without it, has to equal ε(0)/ε∞ along q. Along x the product is 2.388, and 7.766/3.252 = 2.388. Along y the product is 2.286, and 7.310/3.198 = 2.286. Along z the product is 2.244, and 7.024/3.131 = 2.244.

Over all directions the highest polar vibration reaches 830 cm⁻¹, against 801 without the field.

## Error bars

The mean of ε∞ is 3.19 ± 0.03. Worked out again, it changes by 0.023 with ε∞ raised by the program's estimate of its error.

The mean static permittivity is 7.37 ± 0.20. Worked out again, it changes by 0.010 with every frequency raised by 0.08%, as the tests moved the first frozen mode, with its noise added in quadrature; by 0.195 with the Born charges raised by the program's estimate of their error; by 0.023 with ε∞ raised by the program's estimate of its error. In quadrature those give 0.197.

The error bars are numerical, and rounded up. They leave out the functional's own error, which is usually the larger, and all effects of temperature.

```
Our DFT code, r²SCAN, ε∞ and the Born charges: 60 atoms (P1 at rest), 3×2×2 k-points, 500 eV, 131 s on one NVIDIA GB200 GPU
```

## Limits

The static value is harmonic, at 0 K and fixed cell shape, and leaves out any conduction by ions or electrons.
